# Inelastic neutron scattering: Ru5W3O20, polymorph F1

The nominal charges in Ru5W3O20 are Ru +5, W +5 and O -2.

The phonons here are calculated in the learned interatomic potential that was used for the structure search.

A neutron that creates a phonon loses that phonon's energy, so the scattering at each momentum transfer Q maps the spectrum. For one mode of angular frequency ω and eigenvector e, the strength is |Σ b·exp(−Q·U·Q/2)·(Q·e)/√m|²·(n + 1)·ħ/(2ω). Σ runs over the primitive cell's N atoms, b is the natural element's coherent scattering length in pymatgen's table, U the atom's mean square displacement, m its mass and n the mode's occupation. The dynamical matrix is taken at Q with the atoms' positions in its phases, so e already holds the phase factor through which the atoms interfere. S(Q, E) is the sum of the strengths in an energy bin, averaged over the directions of Q, and divided by N and by the bin's width. Modes under 0.1 THz are left out.

Polymorph F1's values are those of ordering F1-1 (C2, 28 atoms) alone. It stands for 100% of the weight at 300 K, which is its own and that of any other orderings that weren't calculated and are assigned to it. It is periodic, so disorder among the sites isn't included.

## Polymorph F1

The phonons are the learned potential's, from a supercell of 3556 atoms. In each of 40 shells of Q, 0.25 1/Å thick, 100 vectors were drawn at random. The table gives S(Q, E) in thousandths of fm² per meV and atom, averaged over ranges of Q in 1/Å. Empty rows are skipped. Below the optical modes the scattering comes from few of the vectors, and is the least sure. Warming fills the low modes, but its thermal factor also weakens every one-phonon line, so the warm spectrum can lie under the cold one at high energies.

| Energy (meV) | 20 K, Q 0 to 2 | 20 K, Q 2 to 4 | 20 K, Q 4 to 6 | 20 K, Q 6 to 8 | 20 K, Q 8 to 10 | 300 K, Q 2 to 10 |
| --- | --- | --- | --- | --- | --- | --- |
| 0.0 to 2.6 | 0.0 | 2.0 | 8.2 | 1.7 | 3.9 | 34.4 |
| 2.6 to 5.2 | 0.2 | 2.1 | 8.0 | 15.8 | 18.0 | 61.8 |
| 5.2 to 7.8 | 0.2 | 2.6 | 7.0 | 16.5 | 23.8 | 47.7 |
| 7.8 to 10.5 | 0.3 | 5.1 | 13.5 | 25.8 | 32.7 | 57.2 |
| 10.5 to 13.1 | 0.5 | 8.0 | 22.5 | 39.2 | 57.9 | 76.7 |
| 13.1 to 15.7 | 0.5 | 7.7 | 21.4 | 38.8 | 55.7 | 63.9 |
| 15.7 to 18.3 | 0.7 | 8.2 | 21.4 | 42.6 | 57.5 | 59.5 |
| 18.3 to 20.9 | 0.9 | 8.9 | 22.3 | 43.1 | 62.0 | 56.4 |
| 20.9 to 23.5 | 0.8 | 9.3 | 22.6 | 46.0 | 63.1 | 53.8 |
| 23.5 to 26.2 | 0.8 | 8.8 | 21.3 | 40.8 | 59.4 | 46.4 |
| 26.2 to 28.8 | 0.7 | 8.0 | 20.3 | 39.9 | 54.4 | 41.1 |
| 28.8 to 31.4 | 0.7 | 7.3 | 20.4 | 36.1 | 50.1 | 36.4 |
| 31.4 to 34.0 | 1.1 | 11.9 | 31.6 | 56.1 | 79.0 | 54.0 |
| 34.0 to 36.6 | 0.8 | 11.8 | 30.6 | 54.6 | 77.6 | 50.9 |
| 36.6 to 39.2 | 0.7 | 11.5 | 29.9 | 52.7 | 74.1 | 47.4 |
| 39.2 to 41.8 | 0.8 | 11.3 | 28.4 | 51.8 | 78.3 | 46.8 |
| 41.8 to 44.5 | 0.7 | 10.3 | 25.0 | 45.3 | 72.8 | 41.0 |
| 44.5 to 47.1 | 1.1 | 11.9 | 29.3 | 56.7 | 84.9 | 47.8 |
| 47.1 to 49.7 | 1.2 | 11.6 | 30.3 | 55.8 | 83.2 | 46.5 |
| 49.7 to 52.3 | 1.6 | 10.6 | 29.0 | 51.9 | 80.9 | 43.6 |
| 52.3 to 54.9 | 2.0 | 11.7 | 29.1 | 53.3 | 81.2 | 43.7 |
| 54.9 to 57.5 | 1.7 | 7.7 | 20.4 | 37.8 | 58.3 | 30.6 |
| 57.5 to 60.1 | 1.8 | 7.6 | 19.8 | 36.2 | 56.7 | 29.4 |
| 60.1 to 62.8 | 1.1 | 4.5 | 12.1 | 21.8 | 33.2 | 17.5 |
| 62.8 to 65.4 | 0.7 | 2.6 | 5.9 | 12.7 | 20.0 | 10.0 |
| 65.4 to 68.0 | 1.1 | 5.7 | 14.6 | 24.7 | 41.6 | 21.0 |
| 68.0 to 70.6 | 0.3 | 2.2 | 6.1 | 11.1 | 17.1 | 8.8 |
| 70.6 to 73.2 | 0.7 | 4.5 | 12.2 | 21.0 | 34.1 | 17.3 |
| 73.2 to 75.8 | 0.6 | 4.2 | 11.7 | 20.5 | 31.1 | 16.2 |
| 75.8 to 78.5 | 0.7 | 4.7 | 12.3 | 22.5 | 35.3 | 17.8 |
| 78.5 to 81.1 | 1.1 | 4.3 | 11.6 | 21.1 | 32.1 | 16.4 |
| 81.1 to 83.7 | 0.6 | 3.8 | 10.1 | 19.7 | 29.9 | 15.0 |
| 83.7 to 86.3 | 0.8 | 4.3 | 11.7 | 21.8 | 34.3 | 17.0 |
| 86.3 to 88.9 | 0.3 | 2.0 | 5.3 | 9.6 | 16.1 | 7.7 |
| 88.9 to 91.5 | 0.6 | 3.5 | 8.8 | 15.8 | 25.6 | 12.4 |
| 91.5 to 94.1 | 0.5 | 2.3 | 6.2 | 11.0 | 16.3 | 8.3 |
| 94.1 to 96.8 | 0.4 | 3.7 | 9.7 | 16.8 | 26.3 | 12.7 |
| 96.8 to 99.4 | 0.4 | 3.6 | 9.4 | 16.8 | 25.8 | 12.4 |
| 107.2 to 109.8 | 0.5 | 1.6 | 3.9 | 7.7 | 12.4 | 5.8 |
| 115.1 to 117.7 | 0.5 | 1.4 | 4.0 | 7.6 | 11.5 | 5.4 |
| 117.7 to 120.3 | 0.5 | 1.4 | 3.8 | 7.3 | 12.3 | 5.5 |

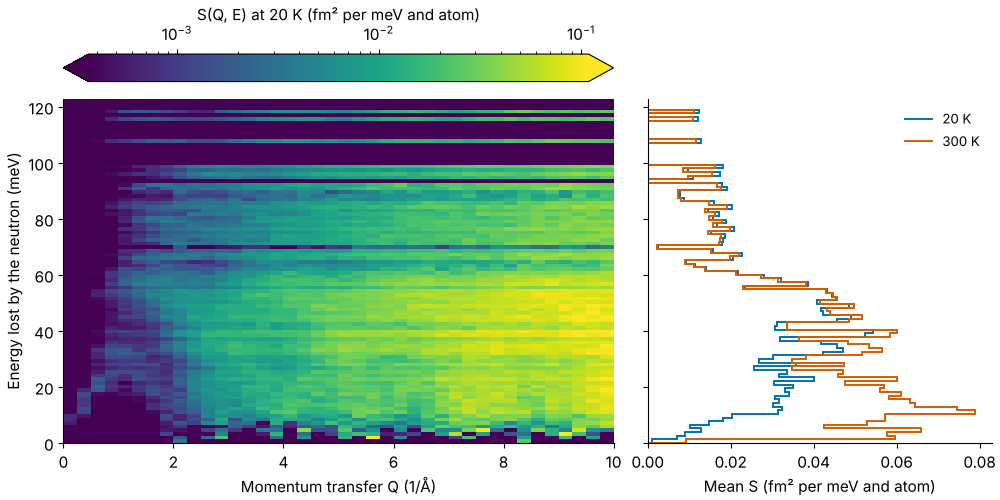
The coherent one-phonon scattering by a powder of F1 at 20 K (left, on a logarithmic scale), and its mean over Q from 2 to 10 1/Å at two temperatures (right). The speckle comes from sampling 100 vectors in each shell of Q.

These are the peaks of the mean spectrum at 20 K. A peak is a bin, 1.31 meV wide, that stands over three combined standard errors above the dip between it and any higher one. The search starts after the first bin that lies wholly above 0.1 THz, and at most the ten highest are listed.

| Energy (meV) | THz | S (fm² per meV and atom) | Standard error of S over ten batches of directions |
| --- | --- | --- | --- |
| 22.9 | 5.53 | 0.0400 | ±0.0011 |
| 28.1 | 6.80 | 0.0357 | ±0.0006 |
| 33.3 | 8.06 | 0.0471 | ±0.0009 |
| 39.9 | 9.64 | 0.0542 | ±0.0009 |
| 45.1 | 10.91 | 0.0491 | ±0.0007 |
| 49.0 | 11.86 | 0.0486 | ±0.0010 |
| 51.6 | 12.49 | 0.0454 | ±0.0012 |
| 56.9 | 13.75 | 0.0387 | ±0.0010 |
| 67.3 | 16.28 | 0.0228 | ±0.0004 |
| 76.5 | 18.50 | 0.0207 | ±0.0003 |

## Limits

The bars cover the sampling alone. Incoherent scattering, absorption, scattering by several phonons and the modes' widths are left out, as is which Q and E an instrument can reach. No separate long-range electric term is added to the phonons, so the splitting of longitudinal from transverse optical modes is missing at Γ and rough near it. The potential has no spins, and magnetic scattering is left out.
